# X-ray absorption at the K edges: LuGa2W3, polymorph S1

LuGa2W3 is treated as an alloy, with no charges.

At a K edge an X-ray lifts a 1s electron into the empty states that have p character at the same atom. The edge's place follows the atom's charge, and its shape the neighbours' arrangement, so it is a fingerprint of the site that needs no long-range order. An electron-loss spectrum at small angles has the same shape.

The hole pulls those states down, so it is put in. For each absorbing site a supercell is converged in r²SCAN at a cutoff of 450 eV, with the atoms held and one electron taken from that atom's 1s shell. With that density held, many more bands are found on a mesh at least as fine, and VASP sums the dipole transitions into the imaginary permittivity ε₂. It prints that multiplied by the factor CH_AMPLIFICATION, and the cross-section is σ = ωε₂V/c, with V the supercell's volume.

A transition's energy is the cost of making the hole, plus the empty level's own energy, which in a metal is counted from the Fermi level. That holds a constant of the absorber's PAW file, so only differences between crystals have meaning. The absorbing atom can have a fuller PAW file than the others, with its hole or without, so one supercell's energy and count of electrons can differ from one absorbing element to the next. The holes are made on sites that are picked to differ in the ground state's core levels and in neighbours, and each stands for the sites that are most like it in both. Quadrupole transitions, spin–orbit coupling, vibrations, multiplets and the hole's lifetime are left out.

Polymorph S1 has the space group P21/m and 24 atoms in its cell. Taken as metals: LuGa2W3, LuGa2, W.

For reference, LuGa2 and W are relaxed in the same way and put through the same calculation. They made up the lowest mixture of competing phases at 0 K in the learned potential of the structure search. DFT may favour another mixture, so a sample that split could hold other phases, with other spectra.

## LuGa2W3, polymorph S1

Within 0.02 Å its space group is P21/m, and its cell of 24 atoms has these vectors in Å, which fix x, y and z: a₁ = (0.0000, -4.4079, 0.0000); a₂ = (-6.5682, 0.0000, 0.0018); a₃ = (1.6436, 0.0000, -14.1686). Each atom's number in VASP's tables for this cell (a supercell has its own), its site and its fractional coordinates are:

```
  1 Ga1   0.25000 0.55633 0.21244
  2 Ga2   0.75000 0.53506 0.96224
  3 Ga1   0.75000 0.44367 0.78757
  4 Ga2   0.25000 0.46494 0.03776
  5 Ga3   0.25000 0.04967 0.21244
  6 Ga4   0.75000 0.94602 0.96234
  7 Ga3   0.75000 0.95033 0.78756
  8 Ga4   0.25000 0.05398 0.03766
  9 Lu1   0.75000 0.78725 0.14871
 10 Lu2   0.25000 0.71284 0.85070
 11 Lu2   0.75000 0.28716 0.14930
 12 Lu1   0.25000 0.21275 0.85129
 13 W1    0.25000 0.62499 0.50147
 14 W2    0.25000 0.33767 0.35024
 15 W2    0.75000 0.66233 0.64976
 16 W1    0.75000 0.37501 0.49853
 17 W3    0.75000 0.58496 0.33921
 18 W3    0.25000 0.41504 0.66079
 19 W4    0.25000 0.12580 0.50152
 20 W5    0.25000 0.83770 0.35094
 21 W5    0.75000 0.16230 0.64906
 22 W4    0.75000 0.87420 0.49848
 23 W6    0.75000 0.08460 0.33920
 24 W6    0.25000 0.91540 0.66080
```

| Site | Atoms in the cell | Neighbours (within 1.2 times either atom's nearest, as they are or scaled by covalent radii, with no atom but hydrogen between; a cation among anions lists only those) |
| --- | --- | --- |
| Ga1 | 2 | 1 Ga at 2.49 Å; 4 W at 2.54–2.84 Å; 4 Lu at 2.88–2.90 Å |
| Ga2 | 2 | 4 Ga at 2.49–2.70 Å; 6 Lu at 2.97–3.33 Å |
| Ga3 | 2 | 1 Ga at 2.50 Å; 4 W at 2.54–2.84 Å; 4 Lu at 2.88–2.90 Å |
| Ga4 | 2 | 4 Ga at 2.50–2.70 Å; 6 Lu at 2.97–3.33 Å |
| Lu1 | 2 | 6 Ga at 2.88–2.97 Å; 2 W at 3.16 Å; 2 Lu at 3.28 Å; 4 Ga at 3.33 Å; 2 W at 3.61 Å |
| Lu2 | 2 | 10 Ga at 2.90–3.28 Å; 2 W at 3.15 Å; 2 Lu at 3.28 Å; 2 W at 3.60 Å |
| W1 | 2 | 12 W at 2.69–3.18 Å |
| W2 | 2 | 2 Ga at 2.56 Å; 8 W at 2.70–3.04 Å; 2 Lu at 3.60 Å |
| W3 | 2 | 6 W at 2.75–2.79 Å; 2 Ga at 2.84 Å; 2 Lu at 3.15–3.16 Å; 4 W at 3.18–3.29 Å |
| W4 | 2 | 12 W at 2.69–3.19 Å |
| W5 | 2 | 2 Ga at 2.54 Å; 8 W at 2.69–3.04 Å; 2 Lu at 3.61 Å |
| W6 | 2 | 6 W at 2.75–2.79 Å; 2 Ga at 2.84 Å; 2 Lu at 3.15 Å; 4 W at 3.19–3.29 Å |

Its holes are made in a supercell of 96 atoms, in which a hole's images lie at least 11.0 Å away. It has no gap, so the electron stays in the cell, at the Fermi level.

A hole in Ga3's 1s shell, on a 3×3×3 mesh. The settings with the hole are below, and then the last cycles without it and with it.

```
ENCUT = 450
LREAL = Auto
NBANDS = 633
ISMEAR = 0
SIGMA = 0.1
NELECT = 1179.0
METAGGA = R2SCAN
ICORELEVEL = 2
CLNT = 1
CLN = 1
CLL = 0
CLZ = 1

       N       E                     dE             d eps       ncg     rms          rms(c)
DAV:  11    -0.346233078039E+04   -0.18175E-03   -0.67024E-04 14880   0.239E-01    0.457E-02
DAV:  12    -0.346233080327E+04   -0.22872E-04   -0.19949E-04 12585   0.150E-01
   1 F= -.34623308E+04 E0= -.34622705E+04  d E =-.120529E+00
the core state eigenenergies are
   1-  1s -10283.9479  2s  -1272.5751  2p  -1110.3673  3s   -145.5399  3p    -95.4793

       N       E                     dE             d eps       ncg     rms          rms(c)
DAV:  10    -0.359530063171E+04    0.19039E-03   -0.19403E-03 22755   0.177E-01    0.931E-02
DAV:  11    -0.359530059829E+04    0.33416E-04   -0.62454E-04 20100   0.160E-01
   1 F= -.35953006E+04 E0= -.35952410E+04  d E =-.119117E+00
```

The transitions use 1560 bands on a 4×4×3 mesh, and are amplified 4e+06 times. These are VASP's rows round the strongest, with the energy in eV on its own scale and ε₂ along xx, yy and zz, cut of the off-diagonal columns, which aren't used:

```
  10245.585944863245      0.189287391728      0.412007875492      0.164637135402
  10245.611504650677      0.155496869021      0.508812875345      0.138196028707
  10245.637064438108      0.140286516156      0.650583036057      0.129280870322
  10245.662624225539      0.140006726077      0.782635319601      0.141824524480
  10245.688184012970      0.152393097981      0.876022785266      0.160671854326
  10245.713743800401      0.185391847541      0.920294304917      0.172892841215
  10245.739303587832      0.232751025099      0.894280727836      0.178922310595
  10245.764863375263      0.266161439605      0.768487657004      0.182839175126
  10245.790423162694      0.271010511568      0.566038545557      0.184773432629
  10245.815982950127      0.258935042576      0.394425727457      0.180697972474
  10245.841542737558      0.240351534854      0.336797930076      0.177690005566
  10245.867102524990      0.219431486404      0.369538522068      0.192920065423
  10245.892662312421      0.207586815242      0.415834102301      0.227532052108
```

In the strongest row the mean of xx, yy and zz is 0.435, so before any further broadening σ = 10245.7 eV × (0.435/4e+06) × 1641 Å³/(ħc = 1973.3 eV Å) = 0.0927 Mb, as 1 Å² is 100 Mb. The table's scale differs from the bands' by a constant, and on theirs that row is at 16.92 eV.

With the PAW file's arbitrary constant, the hole changes the energy by (-3595.241) − (-3462.271) = -132.971 eV, and the lowest empty level is at 7.109 eV, with the Fermi level at 7.084. So on the scale with that constant, which isn't the photon's energy, the transitions begin at -132.945 eV. This site stands for Ga1, Ga3.

A hole in Ga4's 1s shell, on a 3×3×3 mesh. The settings with the hole are below, and then the last cycles without it and with it.

```
ENCUT = 450
LREAL = Auto
NBANDS = 633
ISMEAR = 0
SIGMA = 0.1
NELECT = 1179.0
METAGGA = R2SCAN
ICORELEVEL = 2
CLNT = 1
CLN = 1
CLL = 0
CLZ = 1

       N       E                     dE             d eps       ncg     rms          rms(c)
DAV:  14    -0.346235901792E+04   -0.74878E-05   -0.11371E-03 15165   0.107E-01    0.209E-02
DAV:  15    -0.346235908768E+04   -0.69751E-04   -0.95785E-04 12885   0.117E-01
   1 F= -.34623591E+04 E0= -.34622988E+04  d E =-.120490E+00
the core state eigenenergies are
   1-  1s -10284.5655  2s  -1273.1381  2p  -1110.9352  3s   -146.0961  3p    -96.0339

       N       E                     dE             d eps       ncg     rms          rms(c)
DAV:   9    -0.359464637874E+04   -0.18069E-02   -0.12168E-02 20325   0.212E-01    0.114E-01
DAV:  10    -0.359464645226E+04   -0.73525E-04   -0.50942E-04 18315   0.265E-01
   1 F= -.35946465E+04 E0= -.35945857E+04  d E =-.121471E+00
```

The transitions use 1560 bands on a 4×4×3 mesh, and are amplified 4e+06 times. These are VASP's rows round the strongest, with the energy in eV on its own scale and ε₂ along xx, yy and zz, cut of the off-diagonal columns, which aren't used:

```
  10242.632034777405      0.225923885506      0.236735819876      0.346532846978
  10242.657590426068      0.203239718501      0.236134743576      0.313945993480
  10242.683146074731      0.168588773233      0.257958078808      0.289661071640
  10242.708701723395      0.154720025686      0.275536343669      0.310604177762
  10242.734257372058      0.181481167200      0.265045490568      0.403366604700
  10242.759813020723      0.233438374101      0.238795221050      0.511756477951
  10242.785368669385      0.273151822308      0.215515974804      0.540731193101
  10242.810924318048      0.291832066835      0.195461924476      0.475454239053
  10242.836479966712      0.314486186929      0.177234837272      0.384754572429
  10242.862035615375      0.350318158614      0.159861491164      0.324056099010
  10242.887591264038      0.375894462583      0.145412599923      0.298582638769
  10242.913146912702      0.374447240152      0.151661397092      0.298209140095
  10242.938702561365      0.350382917007      0.189860232101      0.311772416635
```

In the strongest row the mean of xx, yy and zz is 0.343, so before any further broadening σ = 10242.8 eV × (0.343/4e+06) × 1641 Å³/(ħc = 1973.3 eV Å) = 0.0731 Mb, as 1 Å² is 100 Mb. The table's scale differs from the bands' by a constant, and on theirs that row is at 13.96 eV.

With the PAW file's arbitrary constant, the hole changes the energy by (-3594.586) − (-3462.299) = -132.287 eV, and the lowest empty level is at 7.113 eV, with the Fermi level at 7.084. So on the scale with that constant, which isn't the photon's energy, the transitions begin at -132.258 eV. This site stands for Ga2, Ga4.

## LuGa2, a competing phase

Within 0.02 Å its space group is Imma, and its cell of 6 atoms has these vectors in Å, which fix x, y and z: a₁ = (4.1689, 0.0000, 0.0000); a₂ = (-2.0844, 3.3909, 3.9805); a₃ = (2.0844, -3.3909, 3.9805). Each atom's number in VASP's tables for this cell (a supercell has its own), its site and its fractional coordinates are:

```
  1 Ga1   0.45038 0.28971 0.38895
  2 Ga1   0.54962 0.71029 0.61105
  3 Ga1   0.95038 0.11105 0.21028
  4 Ga1   0.04962 0.88895 0.78972
  5 Lu1   0.25000 0.69168 0.19168
  6 Lu1   0.75000 0.30832 0.80832
```

| Site | Atoms in the cell | Neighbours (within 1.2 times either atom's nearest, as they are or scaled by covalent radii, with no atom but hydrogen between; a cation among anions lists only those) |
| --- | --- | --- |
| Ga1 | 4 | 4 Ga at 2.52–2.72 Å; 5 Lu at 3.02–3.04 Å; 1 Lu at 3.45 Å |
| Lu1 | 2 | 10 Ga at 3.02–3.04 Å; 2 Ga at 3.45 Å; 4 Lu at 3.52–3.70 Å; 2 Lu at 4.17 Å |

Its holes are made in a supercell of 48 atoms, in which a hole's images lie at least 10.5 Å away. It has no gap, so the electron stays in the cell, at the Fermi level.

A hole in Ga1's 1s shell, on a 4×4×4 mesh. The settings with the hole are below, and then the last cycles without it and with it.

```
ENCUT = 450
LREAL = Auto
NBANDS = 275
ISMEAR = 0
SIGMA = 0.1
NELECT = 507.0
METAGGA = R2SCAN
ICORELEVEL = 2
CLNT = 1
CLN = 1
CLL = 0
CLZ = 1

       N       E                     dE             d eps       ncg     rms          rms(c)
DAV:  11    -0.100544910147E+04   -0.13974E-03   -0.49221E-05  7780   0.376E-01    0.240E-02
DAV:  12    -0.100544913058E+04   -0.29115E-04   -0.80058E-05  8560   0.223E-01
   1 F= -.10054491E+04 E0= -.10054007E+04  d E =-.969396E-01
the core state eigenenergies are
   1-  1s -10287.8537  2s  -1276.4254  2p  -1114.2225  3s   -149.3930  3p    -99.3317

       N       E                     dE             d eps       ncg     rms          rms(c)
DAV:  13    -0.113818302917E+04   -0.49172E-04   -0.96340E-04 11680   0.129E-01    0.341E-02
DAV:  14    -0.113818303292E+04   -0.37554E-05   -0.17047E-04 10400   0.111E-01
   1 F= -.11381830E+04 E0= -.11381309E+04  d E =-.104293E+00
```

The transitions use 780 bands on a 5×5×5 mesh, and are amplified 4e+06 times. These are VASP's rows round the strongest, with the energy in eV on its own scale and ε₂ along xx, yy and zz, cut of the off-diagonal columns, which aren't used:

```
  10243.456698792168      0.416081269983      0.348641835674      0.299133818946
  10243.481793488078      0.409655205068      0.365606233463      0.307618865676
  10243.506888183987      0.431045123152      0.379273960899      0.307422558705
  10243.531982879897      0.506308481975      0.402810826533      0.296647440272
  10243.557077575806      0.620222607287      0.467483980575      0.301990549025
  10243.582172271716      0.761618887834      0.571203987880      0.342160118876
  10243.607266967625      0.891862931709      0.631855496882      0.395421616011
  10243.632361663535      0.908571797357      0.571481618815      0.416117797695
  10243.657456359446      0.759342192120      0.432660058880      0.386228605159
  10243.682551055355      0.541556881264      0.336530942173      0.341210707475
  10243.707645751265      0.391977985045      0.335089009719      0.314191285668
  10243.732740447174      0.357427252134      0.367589506416      0.293421075944
  10243.757835143084      0.399667398254      0.367110293506      0.268860841361
```

In the strongest row the mean of xx, yy and zz is 0.64, so before any further broadening σ = 10243.6 eV × (0.64/4e+06) × 900 Å³/(ħc = 1973.3 eV Å) = 0.0747 Mb, as 1 Å² is 100 Mb. The table's scale differs from the bands' by a constant, and on theirs that row is at 14.78 eV.

With the PAW file's arbitrary constant, the hole changes the energy by (-1138.131) − (-1005.401) = -132.730 eV, and the lowest empty level is at 3.397 eV, with the Fermi level at 3.403. So on the scale with that constant, which isn't the photon's energy, the transitions begin at -132.736 eV. This site stands for Ga1.

## W, a competing phase

Within 0.02 Å its space group is Im-3m, and its cell of 1 atom has these vectors in Å, which fix x, y and z: a₁ = (-1.5802, 1.5802, 1.5802); a₂ = (1.5802, -1.5802, 1.5802); a₃ = (1.5802, 1.5802, -1.5802). Each atom's number in VASP's tables for this cell (a supercell has its own), its site and its fractional coordinates are:

```
  1 W1    0.00000 0.00000 0.00000
```

| Site | Atoms in the cell | Neighbours (within 1.2 times either atom's nearest, as they are or scaled by covalent radii, with no atom but hydrogen between; a cation among anions lists only those) |
| --- | --- | --- |
| W1 | 1 | 8 W at 2.74 Å; 6 W at 3.16 Å |

Its holes are made in a supercell of 32 atoms, in which a hole's images lie at least 8.9 Å away. It has no gap, so the electron stays in the cell, at the Fermi level.

## The spectra

Each is the mean over directions and sites, broadened by a Gaussian of 0.7 eV and a Lorentzian of 0.4 eV. Energies are counted from where the reference's curve first reaches half its greatest height. Two crystals' maxima need not be the same features. So the reference's whole curve is moved, in steps of 0.01 eV up to 4 either way, and scaled, until it fits the other best by least squares, leaving out the last 4 eV. The misfit is the root mean square of what is left, as a share of the curve's own, and the shift is given only where that is under 15%. Transitions are kept up to 20 eV above the lowest empty level, or until bands run out, so an edge with weak low states ends soon after its main peak. A charged cell's images would raise a tightly bound final state by their energy and lower a free one by as much, so they aren't corrected for. The error bar is the largest of the difference between two crystals' image energies, the fit's own uncertainty, taken as half the range of shifts whose misfit is within a tenth of the best, and the spectra's step of 0.05 eV. Lu's edge in LuGa2W3 wasn't calculated. W's edge in LuGa2W3 wasn't calculated. In S1 these sites' edges stand in for their element's other sites: Ga3 and Ga4 (of 4 sites).

### Ga

The curves' zero, the half height of LuGa2's, lies at -130.43 eV on the scale with the file's constant. The cross-sections are in Mb per atom.

| Energy (eV) | LuGa2W3 (S1) | LuGa2 |
| --- | --- | --- |
| -5.50 | 0.000168 | 0.000184 |
| -5.25 | 0.000202 | 0.000223 |
| -5.00 | 0.000243 | 0.000267 |
| -4.75 | 0.000291 | 0.000319 |
| -4.50 | 0.000347 | 0.000382 |
| -4.25 | 0.000418 | 0.000464 |
| -4.00 | 0.00051 | 0.000573 |
| -3.75 | 0.000632 | 0.000722 |
| -3.50 | 0.000811 | 0.000948 |
| -3.25 | 0.00111 | 0.00134 |
| -3.00 | 0.00169 | 0.00212 |
| -2.75 | 0.00274 | 0.00371 |
| -2.50 | 0.00446 | 0.00633 |
| -2.25 | 0.00684 | 0.00949 |
| -2.00 | 0.00974 | 0.0123 |
| -1.75 | 0.0127 | 0.0144 |
| -1.50 | 0.0152 | 0.0162 |
| -1.25 | 0.0174 | 0.0182 |
| -1.00 | 0.0196 | 0.0203 |
| -0.75 | 0.0216 | 0.0219 |
| -0.50 | 0.0231 | 0.0226 |
| -0.25 | 0.0242 | 0.0233 |
| +0.00 | 0.0248 | 0.0241 |
| +0.25 | 0.0253 | 0.025 |
| +0.50 | 0.0257 | 0.0257 |
| +0.75 | 0.026 | 0.0259 |
| +1.00 | 0.0259 | 0.0259 |
| +1.25 | 0.0255 | 0.0264 |
| +1.50 | 0.0254 | 0.0276 |
| +1.75 | 0.0254 | 0.0293 |
| +2.00 | 0.0252 | 0.0309 |
| +2.25 | 0.0254 | 0.0319 |
| +2.50 | 0.0262 | 0.0326 |
| +2.75 | 0.0276 | 0.0333 |
| +3.00 | 0.0291 | 0.0349 |
| +3.25 | 0.0308 | 0.0375 |
| +3.50 | 0.0328 | 0.0404 |
| +3.75 | 0.035 | 0.0434 |
| +4.00 | 0.0369 | 0.0462 |
| +4.25 | 0.0384 | 0.048 |
| +4.50 | 0.0399 | 0.0476 |
| +4.75 | 0.0421 | 0.0457 |
| +5.00 | 0.0442 | 0.0436 |
| +5.25 | 0.0456 | 0.0426 |
| +5.50 | 0.0464 | 0.0427 |
| +5.75 | 0.047 | 0.043 |
| +6.00 | 0.0472 | 0.0427 |
| +6.25 | 0.0468 | 0.0413 |
| +6.50 | 0.0464 | 0.0392 |
| +6.75 | 0.047 | 0.0374 |
| +7.00 | 0.0487 | 0.0369 |
| +7.25 | 0.0497 | 0.0376 |
| +7.50 | 0.0486 | 0.039 |
| +7.75 | 0.0463 | 0.0406 |
| +8.00 | 0.0441 | 0.0422 |
| +8.25 | 0.0421 | 0.0438 |
| +8.50 | 0.04 | 0.0452 |
| +8.75 | 0.0382 | 0.0457 |
| +9.00 | 0.0373 | 0.0449 |
| +9.25 | 0.0369 | 0.0432 |
| +9.50 | 0.0365 | 0.0414 |
| +9.75 | 0.036 | 0.04 |
| +10.00 | 0.0352 | 0.0384 |
| +10.25 | 0.0344 | 0.0361 |
| +10.50 | 0.0336 | 0.0338 |
| +10.75 | 0.0326 | 0.0323 |
| +11.00 | 0.0311 | 0.0313 |
| +11.25 | 0.0297 | 0.0301 |
| +11.50 | 0.0287 | 0.0283 |
| +11.75 | 0.0281 | 0.0262 |
| +12.00 | 0.0276 | 0.0242 |
| +12.25 | 0.027 | 0.0228 |
| +12.50 | 0.0262 | 0.0223 |
| +12.75 | 0.0255 | 0.0224 |
| +13.00 | 0.0248 | 0.0223 |
| +13.25 | 0.024 | 0.0219 |
| +13.50 | 0.0235 | 0.0215 |
| +13.75 | 0.0234 | 0.0214 |
| +14.00 | 0.0235 | 0.022 |
| +14.25 | 0.0233 | 0.023 |
| +14.50 | 0.0229 | 0.0238 |
| +14.75 | 0.0225 | 0.0241 |
| +15.00 | 0.0224 | 0.024 |
| +15.25 | 0.0223 | 0.0236 |
| +15.50 | 0.022 | 0.0232 |
| +15.75 | 0.0216 | 0.0226 |
| +16.00 | 0.021 | 0.0222 |
| +16.25 | 0.0202 | 0.0223 |
| +16.50 |  | 0.0225 |

| Element | Phase | Fitted shift (eV) | The fit's uncertainty (eV) | Difference of image energies (eV) |
| --- | --- | --- | --- | --- |
| Ga | LuGa2W3 (S1) | +0.43 | 0.48 | none |

| Element | Phase | Reference | Up to five most prominent maxima, in eV (height in Mb) | Misfit to the reference (%) | Shift that aligns them (eV) |
| --- | --- | --- | --- | --- | --- |
| Ga | LuGa2W3 (S1) | LuGa2 | +7.2 (0.0497) | 13.7 | +0.43 ± 0.48 |
| Ga | LuGa2 | LuGa2 | +4.3 (0.0481), +8.7 (0.0457), +14.7 (0.0241) | the reference |  |

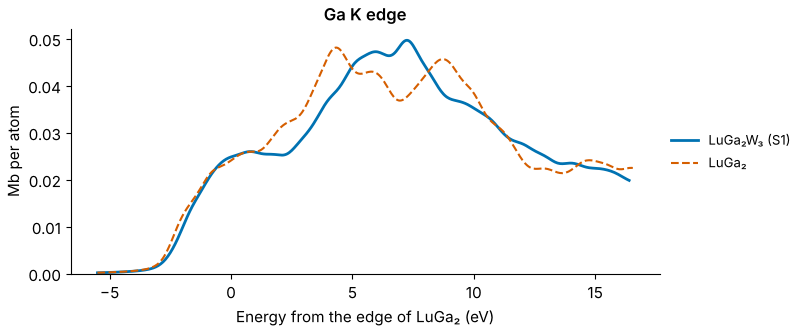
The K edges of a powder of LuGa2W3 (S1) and of its competing phases, with a whole core hole, in r²SCAN. Lines are broadened by a Gaussian of 0.7 eV and a Lorentzian of 0.4 eV. The hole's lifetime isn't included, and would blur a heavy element's edge much more.

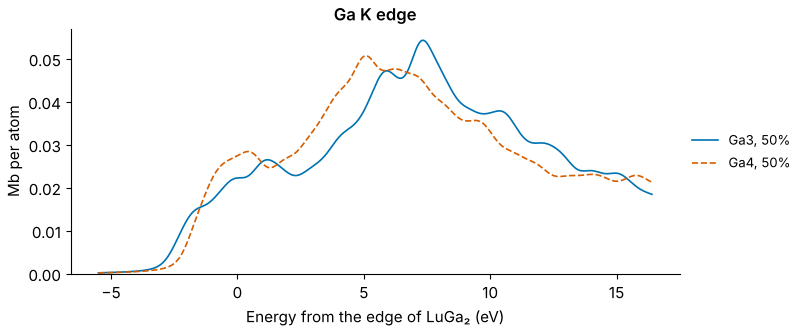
The K edges of single sites of LuGa2W3 (S1), each with the share of the element's atoms that it stands for.

## Wall times

Each is the whole time from the start to the converged result. Like runs can differ several times over from one machine to another.

```
VASP, r²SCAN, ground state, a hole in Ga3's 1s and its K edge, LuGa2W3 (S1), 96 atoms, 450 eV, 3×3×3 k-points, then 1560 bands on 4×4×3: 216.3 min on 60 virtual CPU cores (AMD EPYC)
VASP, r²SCAN, ground state, a hole in Ga4's 1s and its K edge, LuGa2W3 (S1), 96 atoms, 450 eV, 3×3×3 k-points, then 1560 bands on 4×4×3: 163.8 min on 60 virtual CPU cores (Intel(R) Xeon(R) Processor)
VASP, r²SCAN, ground state, a hole in Ga1's 1s and its K edge, LuGa2, 48 atoms, 450 eV, 4×4×4 k-points, then 780 bands on 5×5×5: 165.2 min on 60 virtual CPU cores (Intel(R) Xeon(R) Processor)
```
